# Raman spectra of a single crystal: Ce3Sc5Al8O24, polymorph F1

The nominal charges in Ce3Sc5Al8O24 are Ce +3, Sc +3, Al +3 and O -2.

The state of this polymorph that was run is S1.

The modes are from r²SCAN+rVV10 with a Hubbard U of 3.66 eV on Ce, and the response to a field from HSE06, in our DFT code. The log of the vibrations tells of the spins and the U.

A single crystal shows a mode's Raman tensor entry by entry. With the laser polarised along i and the analyser along j, a line's area goes as the square of the entry ij, summed over a degenerate mode's partners, times (ν₀ − ν)⁴ (n + 1)/ν, as in a powder. The tensors are those calculated for the Raman spectrum, in the Cartesian axes of the relaxed cell, and are printed in its log.

The largest area is that of the mode at 117 cm⁻¹ (A) in the geometry yy, where the squared entry is 0.3445 Å⁴/amu. With that as 100, at 532 nm and 300 K, the areas are:

| cm⁻¹ | Symmetry | xx | yy | zz | yz | xz | xy |
| --- | --- | --- | --- | --- | --- | --- | --- |
| 77.6 | A | 0.2 | 0.6 | 1.8 | 0.1 | 0.1 | 0.0 |
| 91.1 | A | 0.0 | 0.4 | 1.6 | 0.7 | 0.4 | 0.1 |
| 96.4 | A | 2.3 | 1.3 | 0.1 | 1.3 | 1.9 | 1.1 |
| 105.1 | A | 11.3 | 1.3 | 3.1 | 9.8 | 11.2 | 0.2 |
| 111.1 | A | 2.7 | 4.1 | 3.7 | 6.4 | 0.7 | 0.5 |
| 117.5 | A | 28.4 | 100.0 | 23.3 | 4.3 | 19.4 | 0.0 |
| 119.9 | A | 0.2 | 31.9 | 0.0 | 0.4 | 0.2 | 0.4 |
| 125.4 | A | 0.7 | 13.7 | 3.6 | 0.1 | 1.5 | 0.9 |
| 136.1 | A | 0.5 | 1.7 | 0.2 | 0.0 | 1.5 | 0.1 |
| 140.5 | A | 2.1 | 0.5 | 0.0 | 3.8 | 2.4 | 0.3 |
| 145.1 | A | 2.3 | 8.0 | 0.8 | 0.2 | 1.9 | 0.3 |
| 154.7 | A | 2.3 | 4.9 | 13.8 | 0.3 | 0.2 | 0.0 |
| 159.2 | A | 1.6 | 1.3 | 4.1 | 0.1 | 0.0 | 2.8 |
| 164.8 | A | 1.1 | 0.7 | 0.0 | 2.0 | 0.0 | 0.1 |
| 166.2 | A | 2.1 | 2.9 | 6.5 | 3.1 | 0.2 | 1.7 |
| 170.3 | A | 0.0 | 0.9 | 2.0 | 0.9 | 0.3 | 0.6 |
| 178.9 | A | 2.9 | 0.0 | 0.4 | 0.4 | 1.3 | 0.1 |
| 182.0 | A | 0.2 | 13.3 | 0.9 | 1.5 | 0.0 | 0.0 |
| 194.7 | A | 1.2 | 18.0 | 0.4 | 3.3 | 0.0 | 0.1 |
| 203.5 | A | 0.1 | 2.1 | 0.2 | 4.1 | 0.4 | 1.0 |
| 204.6 | A | 2.6 | 1.5 | 0.4 | 0.3 | 1.1 | 0.5 |
| 220.4 | A | 0.3 | 7.4 | 0.9 | 2.0 | 0.5 | 0.2 |
| 223.9 | A | 0.0 | 0.1 | 0.0 | 0.1 | 0.1 | 0.3 |
| 226.8 | A | 10.4 | 3.6 | 1.1 | 3.9 | 6.9 | 2.6 |
| 235.2 | A | 3.0 | 0.1 | 0.6 | 0.5 | 0.1 | 0.4 |
| 239.6 | A | 0.2 | 10.9 | 0.9 | 2.3 | 0.5 | 0.4 |
| 243.2 | A | 0.1 | 2.5 | 0.7 | 0.3 | 0.8 | 0.3 |
| 248.8 | A | 0.0 | 12.4 | 0.5 | 4.0 | 0.1 | 1.2 |
| 254.0 | A | 5.2 | 12.2 | 1.6 | 18.6 | 0.2 | 0.0 |
| 256.5 | A | 2.6 | 2.9 | 1.7 | 1.9 | 0.2 | 2.5 |
| 268.3 | A | 0.2 | 4.8 | 0.0 | 0.0 | 0.0 | 1.4 |
| 272.0 | A | 1.6 | 0.2 | 0.0 | 5.3 | 0.3 | 0.2 |
| 273.6 | A | 0.6 | 1.1 | 0.4 | 2.2 | 0.3 | 1.2 |
| 277.2 | A | 2.5 | 0.1 | 0.0 | 0.1 | 0.0 | 0.0 |
| 285.1 | A | 17.2 | 0.4 | 1.3 | 0.0 | 0.1 | 0.1 |
| 289.1 | A | 0.0 | 0.2 | 0.1 | 0.5 | 0.0 | 0.0 |
| 290.0 | A | 7.2 | 0.1 | 1.2 | 0.6 | 0.0 | 1.0 |
| 294.0 | A | 0.1 | 2.1 | 3.2 | 0.1 | 0.3 | 1.0 |
| 294.3 | A | 2.8 | 0.2 | 0.1 | 0.7 | 0.0 | 0.2 |
| 298.1 | A | 0.1 | 22.2 | 3.0 | 0.4 | 0.4 | 0.2 |
| 300.6 | A | 10.4 | 3.5 | 0.1 | 1.1 | 0.2 | 0.1 |
| 306.1 | A | 8.4 | 10.1 | 3.9 | 1.5 | 0.3 | 0.4 |
| 309.3 | A | 5.9 | 0.1 | 1.0 | 0.4 | 0.0 | 0.2 |
| 313.8 | A | 14.0 | 0.5 | 6.9 | 2.1 | 0.4 | 1.1 |
| 318.2 | A | 0.0 | 1.2 | 2.0 | 0.0 | 0.0 | 0.0 |
| 321.8 | A | 0.4 | 5.7 | 0.9 | 0.0 | 0.0 | 0.1 |
| 326.4 | A | 3.3 | 0.1 | 5.9 | 1.8 | 0.0 | 2.4 |
| 329.1 | A | 3.8 | 23.9 | 2.1 | 0.1 | 1.3 | 1.1 |
| 333.7 | A | 24.6 | 0.1 | 9.9 | 1.4 | 0.3 | 3.9 |
| 337.6 | A | 1.3 | 27.2 | 17.4 | 0.6 | 5.5 | 1.1 |
| 342.5 | A | 1.4 | 1.0 | 0.1 | 5.3 | 0.6 | 0.1 |
| 344.9 | A | 2.2 | 4.5 | 0.6 | 0.4 | 0.0 | 0.2 |
| 349.0 | A | 13.9 | 2.1 | 9.9 | 2.2 | 0.0 | 0.0 |
| 351.9 | A | 0.0 | 1.9 | 4.8 | 0.1 | 2.8 | 0.6 |
| 357.5 | A | 31.7 | 9.7 | 0.3 | 0.4 | 0.0 | 0.6 |
| 361.0 | A | 5.6 | 9.1 | 7.0 | 2.2 | 0.0 | 0.2 |
| 366.0 | A | 0.1 | 6.0 | 16.8 | 5.5 | 0.2 | 1.0 |
| 368.2 | A | 2.3 | 0.1 | 0.2 | 0.1 | 0.4 | 0.1 |
| 370.7 | A | 43.6 | 0.0 | 9.8 | 3.7 | 0.2 | 1.2 |
| 377.3 | A | 0.7 | 1.0 | 0.3 | 0.8 | 0.0 | 0.1 |
| 382.7 | A | 2.5 | 0.1 | 4.7 | 1.7 | 0.3 | 0.7 |
| 397.6 | A | 1.4 | 0.0 | 1.5 | 3.3 | 0.1 | 0.4 |
| 400.3 | A | 0.1 | 2.1 | 0.3 | 3.0 | 0.4 | 0.4 |
| 404.4 | A | 9.9 | 0.7 | 1.1 | 13.4 | 1.0 | 4.6 |
| 410.0 | A | 22.4 | 19.9 | 2.5 | 28.1 | 1.8 | 7.6 |
| 415.6 | A | 1.8 | 0.2 | 0.6 | 2.1 | 0.4 | 0.2 |
| 418.8 | A | 0.0 | 1.7 | 0.3 | 0.6 | 0.0 | 0.2 |
| 426.0 | A | 1.5 | 0.1 | 0.5 | 1.4 | 0.4 | 0.1 |
| 426.4 | A | 0.1 | 1.7 | 0.4 | 0.0 | 0.1 | 0.0 |
| 431.5 | A | 0.0 | 1.5 | 0.6 | 0.9 | 0.2 | 1.3 |
| 436.6 | A | 0.8 | 2.5 | 1.2 | 0.4 | 0.1 | 0.1 |
| 439.2 | A | 0.2 | 0.6 | 2.4 | 0.3 | 0.9 | 1.9 |
| 452.3 | A | 0.0 | 0.0 | 0.1 | 0.0 | 2.2 | 2.0 |
| 456.5 | A | 0.8 | 0.0 | 1.5 | 0.0 | 0.2 | 0.5 |
| 472.1 | A | 0.8 | 2.2 | 0.0 | 0.5 | 0.0 | 0.1 |
| 474.0 | A | 0.4 | 0.2 | 0.5 | 0.5 | 0.3 | 0.1 |
| 485.5 | A | 0.3 | 0.6 | 0.2 | 0.3 | 0.0 | 0.0 |
| 493.7 | A | 0.0 | 0.6 | 0.0 | 0.1 | 0.1 | 0.1 |
| 497.5 | A | 0.4 | 0.0 | 0.0 | 0.1 | 0.0 | 0.0 |
| 501.1 | A | 0.4 | 0.6 | 0.8 | 0.1 | 0.0 | 0.0 |
| 509.7 | A | 0.5 | 0.4 | 1.0 | 0.0 | 0.4 | 0.1 |
| 521.2 | A | 0.0 | 5.4 | 0.1 | 0.6 | 0.3 | 0.0 |
| 524.0 | A | 0.1 | 0.2 | 0.5 | 0.3 | 0.7 | 0.0 |
| 529.8 | A | 0.0 | 1.3 | 0.0 | 0.7 | 1.9 | 0.6 |
| 535.2 | A | 0.0 | 7.1 | 0.2 | 3.5 | 0.3 | 0.1 |
| 550.1 | A | 0.1 | 1.6 | 0.2 | 0.1 | 0.0 | 0.1 |
| 563.9 | A | 0.0 | 2.4 | 0.5 | 0.3 | 0.0 | 0.3 |
| 579.1 | A | 4.3 | 1.0 | 0.3 | 0.0 | 1.0 | 0.1 |
| 584.1 | A | 3.2 | 1.0 | 5.4 | 0.3 | 0.4 | 0.0 |
| 594.3 | A | 2.2 | 2.0 | 10.0 | 0.3 | 0.0 | 0.6 |
| 608.6 | A | 0.2 | 0.6 | 1.8 | 2.2 | 0.0 | 0.0 |
| 615.5 | A | 12.0 | 1.0 | 2.8 | 0.5 | 1.2 | 0.3 |
| 634.6 | A | 6.4 | 0.0 | 6.7 | 1.7 | 1.0 | 1.9 |
| 695.8 | A | 0.4 | 0.1 | 0.0 | 0.2 | 0.0 | 0.0 |
| 709.5 | A | 0.3 | 0.0 | 1.4 | 0.1 | 0.1 | 0.1 |
| 718.2 | A | 0.6 | 0.0 | 0.8 | 0.1 | 0.4 | 0.4 |
| 723.1 | A | 0.1 | 0.0 | 0.8 | 0.4 | 0.0 | 0.1 |
| 730.2 | A | 0.0 | 0.5 | 0.0 | 0.1 | 0.0 | 0.1 |
| 742.1 | A | 0.2 | 4.4 | 0.3 | 1.6 | 0.0 | 0.3 |
| 744.3 | A | 0.0 | 1.3 | 2.8 | 0.4 | 1.2 | 0.2 |
| 752.5 | A | 1.3 | 0.3 | 0.2 | 0.1 | 2.6 | 0.8 |
| 755.2 | A | 0.2 | 1.5 | 0.1 | 0.1 | 0.4 | 0.0 |
| 762.6 | A | 0.1 | 0.0 | 0.0 | 0.1 | 0.0 | 0.0 |
| 765.9 | A | 2.2 | 0.1 | 6.1 | 2.1 | 0.0 | 0.3 |
| 773.8 | A | 0.1 | 0.9 | 0.1 | 0.2 | 0.6 | 0.0 |
| 784.1 | A | 8.8 | 0.0 | 5.1 | 2.0 | 0.7 | 1.1 |
| 791.6 | A | 0.0 | 1.1 | 0.2 | 0.1 | 0.0 | 0.1 |
| 797.6 | A | 0.1 | 0.4 | 0.8 | 0.2 | 0.4 | 0.0 |
| 798.8 | A | 0.2 | 0.5 | 0.3 | 0.0 | 0.0 | 0.0 |
| 811.1 | A | 0.2 | 0.1 | 0.0 | 0.3 | 0.0 | 0.4 |
| 816.0 | A | 0.0 | 0.2 | 0.1 | 0.7 | 0.0 | 0.1 |
| 819.5 | A | 0.2 | 1.0 | 0.0 | 0.2 | 0.0 | 0.0 |
| 822.3 | A | 1.2 | 5.3 | 0.9 | 0.7 | 1.0 | 0.5 |
| 827.8 | A | 0.3 | 0.1 | 0.0 | 0.3 | 0.5 | 0.0 |
| 845.2 | A | 0.1 | 0.0 | 0.2 | 0.1 | 0.0 | 0.2 |
| 873.9 | A | 0.1 | 0.4 | 0.0 | 0.1 | 0.4 | 0.1 |
| 883.7 | A | 0.0 | 0.0 | 0.0 | 0.0 | 0.2 | 0.0 |

The polar modes' values are for transverse waves, and a geometry that makes a longitudinal or an oblique wave would shift them.

The Raman tensors are static ones, which hold for a laser well below the crystal's electronic transitions. On its k-mesh, r²SCAN+rVV10+U gives a gap of 3.21 eV and a smallest direct gap of 3.22 eV. The HSE06 run for the field gives a gap of 3.60 eV on its own mesh. The laser's 2.33 eV is 0.88 eV below the smallest calculated gap, where the approach to resonance can already strengthen some lines more than others.

These gaps are only a guide to where absorption starts, since semilocal functionals tend to make gaps too small, a k-mesh can miss the band edges, and excitons are left out. The modes' frequencies and symmetries don't depend on the laser, but the strengths are those of scattering far from resonance, and a spectrum measured with this laser may have different ones.

A band gap doesn't give the energies of any transitions within the f shell of Ce, which can lie below it. One near the laser's energy could change the lines' strengths.

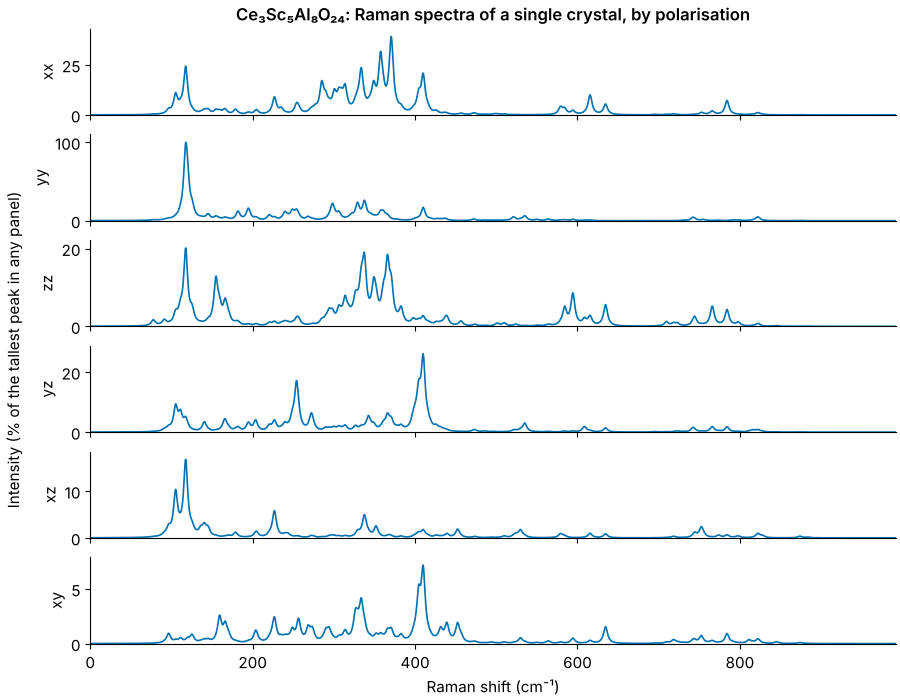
The Raman spectra of a single crystal of polymorph F1 of Ce3Sc5Al8O24 at 532 nm and 300 K, with resonance left out. Each panel's two letters are the Cartesian axes along which the incoming and the scattered light are polarised, and each has its own scale. Lines are drawn 6 cm⁻¹ wide.
